# The orderings of Ru5W3O20 on framework F3

The nominal charges in Ru5W3O20 are Ru +5, W +5 and O -2. This lists ways in which its elements can be arranged on one framework, each relaxed, atoms and cell together. These energies come from a learned interatomic potential, not from DFT, and are for static structures at zero pressure.

Framework F3 was taken from state S524. In its cell of 56 atoms, Ru and W share sites, which gives 8008 arrangements. With the shared sites taken as alike it has space group C2/m, and 8 symmetry operations map the cell on itself. Symmetry leaves 1080 distinct ones, and all were relaxed.

The mean cell, in Å and degrees: a 8.834, b 8.833, c 9.350, α 74.7, β 74.7, γ 110.6
Its other atoms, in fractional coordinates:
O 0.234 0.539 0.968
O 0.895 0.401 0.517
O 0.112 0.619 0.731
O 0.460 0.766 0.531
O 0.673 0.578 0.519
O 0.184 0.079 0.280
O 0.922 0.816 0.221
O 0.311 0.430 0.720
O 0.770 0.459 0.788
O 0.031 0.741 0.968
O 0.570 0.690 0.780
O 0.073 0.180 0.019
O 0.259 0.968 0.532
O 0.954 0.277 0.788
O 0.381 0.889 0.769
O 0.723 0.048 0.711
O 0.598 0.104 0.983
O 0.422 0.327 0.981
O 0.819 0.928 0.481
O 0.540 0.230 0.711
O 0.235 0.541 0.469
O 0.895 0.401 0.017
O 0.111 0.618 0.231
O 0.460 0.765 0.032
O 0.673 0.579 0.019
O 0.184 0.077 0.779
O 0.922 0.816 0.720
O 0.309 0.430 0.219
O 0.769 0.460 0.288
O 0.033 0.742 0.469
O 0.570 0.691 0.280
O 0.071 0.181 0.519
O 0.258 0.967 0.032
O 0.952 0.275 0.288
O 0.381 0.888 0.269
O 0.724 0.047 0.212
O 0.598 0.106 0.482
O 0.420 0.327 0.481
O 0.819 0.928 0.982
O 0.541 0.231 0.211
The shared sites:
1 0.035 0.965 0.499
2 0.885 0.608 0.373
3 0.459 0.543 0.500
4 0.102 0.390 0.873
5 0.747 0.253 0.750
6 0.246 0.754 0.500
7 0.390 0.114 0.129
8 0.609 0.899 0.627
9 0.035 0.963 0.001
10 0.885 0.610 0.871
11 0.458 0.542 0.999
12 0.102 0.391 0.373
13 0.747 0.254 0.250
14 0.246 0.753 0.000
15 0.391 0.118 0.628
16 0.609 0.898 0.127

Each line gives the elements on the shared sites in that order, the space group before relaxing if it isn't P1, the number of arrangements that symmetry makes the same as this one, the relaxed volume in Å³/atom, and the energy in meV per atom above the lowest state of Ru5W3O20 that the search found. These are the 100 lowest of the 1080, in no order.

Ru W Ru W W Ru Ru W Ru Ru Ru W Ru Ru Ru W, ×8, 10.81, +21.8
Ru W Ru Ru W Ru W Ru W Ru Ru Ru W Ru W Ru, ×8, 10.80, +14.6
W W Ru Ru Ru Ru Ru W W W W Ru Ru Ru Ru Ru, ×8, 10.82, +20.8
W Ru W Ru Ru Ru W W Ru Ru Ru Ru Ru Ru W W, Cm, ×4, 10.82, +20.6
Ru W Ru Ru Ru Ru W W W Ru Ru W Ru Ru W Ru, ×8, 10.84, +19.4
Ru W Ru Ru W Ru Ru W Ru Ru Ru W W Ru W Ru, C2/m, ×2, 10.79, +12.0
Ru Ru Ru Ru W Ru Ru W W Ru W W Ru Ru W Ru, ×8, 10.83, +11.3
W Ru Ru Ru W Ru W Ru Ru W Ru Ru W Ru Ru W, ×8, 10.80, +15.6
W W Ru Ru Ru Ru W Ru W Ru Ru W W Ru Ru Ru, ×8, 10.82, +20.7
W Ru Ru Ru W Ru W Ru W Ru Ru Ru W Ru W Ru, ×4, 10.80, +17.2
W W W Ru Ru Ru W Ru Ru W Ru Ru Ru Ru Ru W, ×8, 10.84, +17.1
Ru Ru Ru Ru W Ru W W Ru Ru Ru Ru W Ru W W, Cm, ×2, 10.78, +14.7
Ru Ru W Ru W Ru W Ru Ru Ru Ru W Ru Ru W W, ×8, 10.79, +21.4
Ru Ru Ru Ru W Ru Ru Ru Ru Ru W W W Ru W W, ×8, 10.79, +18.6
W W Ru W W Ru Ru Ru Ru W Ru Ru Ru Ru Ru W, ×8, 10.81, +16.4
W W Ru Ru Ru Ru W W W W Ru Ru Ru Ru Ru Ru, ×8, 10.83, +18.8
W W Ru Ru Ru Ru W Ru W W Ru Ru Ru Ru W Ru, C2, ×2, 10.85, +3.8
Ru W Ru Ru Ru Ru Ru W W Ru W W Ru Ru W Ru, C2/m, ×2, 10.86, +8.3
Ru Ru W Ru W Ru Ru W Ru Ru Ru W W Ru W Ru, ×8, 10.78, +20.5
Ru Ru W Ru W Ru W W Ru Ru Ru Ru Ru Ru W W, ×8, 10.80, +18.1
Ru Ru Ru Ru W Ru Ru W Ru Ru W Ru W Ru W W, ×8, 10.79, +16.2
W W Ru Ru Ru Ru W Ru Ru W Ru Ru W Ru Ru W, ×8, 10.81, +15.7
Ru Ru Ru Ru W Ru W W Ru Ru Ru W W Ru Ru W, ×8, 10.78, +22.2
W Ru W Ru W Ru W Ru Ru W Ru Ru Ru Ru Ru W, ×8, 10.83, +12.6
Ru Ru Ru Ru W Ru Ru W W Ru Ru Ru W Ru W W, ×8, 10.77, +20.7
Ru W Ru Ru W Ru Ru W W Ru Ru Ru Ru Ru W W, ×8, 10.80, +20.9
Ru W Ru Ru Ru Ru Ru W Ru W Ru W W Ru W Ru, ×8, 10.80, +19.9
W W Ru Ru Ru Ru W Ru W Ru Ru Ru W Ru W Ru, ×8, 10.83, +8.1
Ru W Ru Ru W Ru W Ru W W Ru W Ru Ru Ru Ru, ×8, 10.81, +19.0
Ru W Ru Ru W Ru Ru Ru W W W Ru Ru Ru W Ru, ×8, 10.81, +18.7
W W Ru Ru Ru Ru W W W Ru Ru Ru W Ru Ru Ru, ×8, 10.81, +18.7
Ru W Ru Ru Ru Ru Ru Ru Ru Ru W W W Ru W W, ×8, 10.81, +22.2
W W W Ru Ru Ru Ru Ru Ru W Ru Ru W Ru Ru W, ×8, 10.82, +21.8
W W Ru Ru W Ru Ru Ru W Ru Ru Ru W Ru W Ru, C2, ×4, 10.81, +20.9
W W Ru Ru Ru Ru W Ru W Ru W Ru Ru Ru W Ru, ×8, 10.84, +14.3
Ru Ru Ru Ru W Ru Ru W W Ru W Ru Ru Ru W W, ×8, 10.80, +16.8
W W Ru Ru Ru Ru W Ru W W Ru Ru Ru Ru Ru W, ×8, 10.84, +14.7
W W Ru Ru Ru Ru Ru W W Ru Ru W Ru Ru W Ru, C2, ×4, 10.82, +20.3
Ru Ru W Ru W Ru Ru Ru Ru Ru Ru W W Ru W W, ×8, 10.77, +21.6
W W Ru Ru Ru Ru W W Ru W Ru Ru W Ru Ru Ru, ×8, 10.80, +22.0
W Ru Ru Ru Ru Ru W W W Ru Ru Ru Ru Ru W W, ×4, 10.83, +19.7
W W Ru Ru W Ru Ru W Ru Ru Ru Ru Ru Ru W W, ×8, 10.80, +22.2
Ru W Ru Ru Ru Ru Ru W W Ru Ru W W Ru W Ru, ×8, 10.82, +12.1
W W Ru Ru Ru Ru W Ru Ru W Ru Ru W Ru W Ru, ×8, 10.82, +10.5
Ru Ru Ru Ru W Ru W W Ru Ru Ru W W Ru W Ru, ×8, 10.77, +20.3
Ru Ru W Ru W Ru Ru W Ru W Ru W Ru Ru Ru W, ×8, 10.81, +20.9
W W Ru Ru W Ru W Ru Ru Ru Ru Ru W Ru W Ru, ×8, 10.80, +15.0
W Ru W Ru W Ru Ru Ru Ru W Ru Ru W Ru Ru W, P-1, ×4, 10.81, +21.1
Ru Ru Ru Ru W Ru Ru W W Ru W W Ru Ru Ru W, ×8, 10.81, +18.1
Ru Ru Ru Ru W Ru W W Ru Ru W Ru Ru Ru W W, ×8, 10.80, +18.9
Ru W Ru Ru Ru Ru Ru W W Ru W Ru Ru Ru W W, ×8, 10.83, +19.8
W Ru Ru Ru W Ru W Ru W W Ru Ru Ru Ru Ru W, ×8, 10.81, +17.3
Ru W Ru Ru W Ru W Ru Ru W Ru Ru W Ru W Ru, C2, ×2, 10.79, +16.2
W W Ru W W Ru W Ru Ru Ru Ru Ru Ru Ru Ru W, ×8, 10.81, +20.3
W W Ru Ru Ru Ru Ru W W W Ru Ru W Ru Ru Ru, ×8, 10.80, +17.7
Ru W Ru Ru W Ru W Ru W W Ru Ru Ru Ru Ru W, ×8, 10.80, +19.3
Ru Ru Ru Ru W Ru Ru Ru Ru W Ru W W Ru W W, C2/c, ×2, 10.79, +19.6
W W Ru Ru Ru Ru Ru Ru W W Ru Ru W Ru W Ru, ×8, 10.82, +8.0
W Ru W Ru W Ru W W Ru Ru Ru Ru Ru Ru Ru W, ×8, 10.81, +17.9
W Ru Ru Ru Ru Ru W W W W Ru Ru Ru Ru W Ru, ×8, 10.83, +19.0
W Ru Ru Ru Ru Ru Ru Ru W W W W Ru Ru W Ru, ×8, 10.81, +20.4
Ru W Ru Ru Ru Ru W W W W Ru Ru Ru Ru W Ru, ×8, 10.84, +19.2
Ru Ru Ru Ru Ru Ru Ru W W Ru Ru W W Ru W W, ×8, 10.80, +21.3
Ru Ru Ru Ru W Ru W W Ru Ru Ru W Ru Ru W W, ×8, 10.81, +22.1
Ru W Ru Ru W Ru Ru W Ru Ru W Ru W Ru Ru W, ×8, 10.78, +19.9
Ru Ru Ru Ru W Ru W Ru W W Ru W Ru Ru W Ru, ×8, 10.82, +16.8
W Ru Ru Ru Ru Ru W W W Ru Ru Ru W Ru W Ru, ×8, 10.81, +17.3
W Ru W Ru W Ru Ru W Ru Ru W Ru Ru Ru Ru W, ×8, 10.81, +22.1
W Ru Ru Ru Ru Ru Ru W W W W Ru Ru Ru W Ru, ×8, 10.83, +21.3
W Ru Ru W W Ru Ru Ru Ru W Ru W Ru Ru Ru W, ×8, 10.80, +19.7
Ru Ru Ru Ru W Ru W W W W Ru Ru Ru Ru W Ru, ×8, 10.81, +20.3
W Ru Ru Ru Ru Ru W Ru W Ru Ru W W Ru W Ru, ×8, 10.81, +20.9
W W Ru Ru W Ru W Ru W Ru Ru Ru W Ru Ru Ru, C2, ×4, 10.81, +19.8
W Ru W Ru Ru Ru W Ru Ru W Ru Ru Ru Ru W W, ×8, 10.84, +15.4
Ru W Ru Ru W Ru W W Ru Ru Ru Ru W Ru Ru W, ×8, 10.77, +21.2
W W Ru Ru Ru Ru Ru W W Ru W Ru Ru Ru W Ru, ×8, 10.84, +15.4
W Ru W Ru W Ru Ru Ru Ru W Ru Ru Ru Ru W W, ×8, 10.81, +19.5
Ru W Ru Ru W Ru W W Ru Ru W Ru Ru Ru Ru W, ×8, 10.79, +21.4
W Ru W W Ru W W Ru Ru W Ru Ru Ru Ru Ru Ru, ×8, 10.85, +20.1
W W Ru Ru Ru Ru W Ru Ru Ru Ru W W Ru W Ru, ×8, 10.81, +21.1
Ru W Ru Ru Ru Ru Ru W W W Ru Ru W Ru W Ru, ×8, 10.80, +14.1
W Ru W W W Ru Ru Ru Ru W Ru Ru W Ru Ru Ru, Cm, ×4, 10.80, +21.5
W Ru Ru W W Ru W Ru Ru Ru Ru Ru Ru Ru W W, ×8, 10.81, +22.0
Ru Ru Ru Ru W Ru W Ru W Ru Ru Ru W Ru W W, ×8, 10.77, +18.5
Ru W Ru Ru W Ru Ru Ru W W Ru W Ru Ru W Ru, ×8, 10.82, +14.2
W Ru Ru Ru Ru Ru Ru W W W Ru Ru W Ru W Ru, ×8, 10.81, +21.0
Ru Ru Ru Ru W Ru W Ru W W Ru Ru Ru Ru W W, ×8, 10.80, +18.6
Ru W Ru Ru W Ru W W Ru Ru Ru Ru W Ru W Ru, ×8, 10.79, +15.4
W Ru W Ru Ru Ru W Ru W Ru Ru Ru Ru Ru W W, ×8, 10.82, +18.5
Ru Ru W Ru W Ru Ru W Ru Ru Ru W Ru Ru W W, ×8, 10.80, +15.7
W Ru W Ru Ru Ru Ru Ru Ru W Ru Ru W Ru W W, ×8, 10.81, +19.3
W W Ru Ru Ru Ru Ru Ru W Ru Ru W W Ru W Ru, ×8, 10.81, +16.2
W Ru Ru Ru Ru Ru W Ru W W Ru Ru Ru Ru W W, ×8, 10.84, +12.5
Ru W Ru Ru W Ru Ru W W Ru W Ru Ru Ru Ru W, ×8, 10.81, +19.1
W Ru W Ru W Ru W W Ru Ru Ru Ru Ru Ru W Ru, ×8, 10.79, +21.6
Ru W Ru Ru Ru Ru Ru Ru W W Ru W W Ru W Ru, ×8, 10.82, +12.6
Ru W Ru Ru W Ru W Ru Ru Ru Ru W W Ru W Ru, ×8, 10.77, +19.3
W Ru Ru Ru Ru Ru W Ru W Ru Ru Ru W Ru W W, ×8, 10.81, +14.7
W Ru Ru Ru Ru Ru Ru Ru W W Ru W W Ru W Ru, ×8, 10.80, +17.8
Ru W Ru Ru W Ru Ru W Ru Ru W Ru W Ru W Ru, ×8, 10.79, +17.7

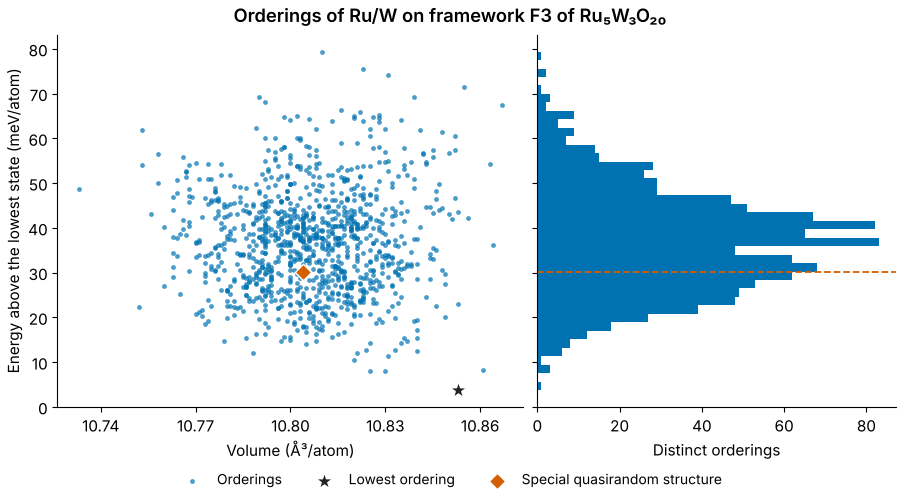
The 1,080 distinct orderings of Ru/W in the 56-atom cell of framework F3 lie from +3.8 to +79.4 meV/atom once relaxed. The special quasirandom structure lies at +30.2. The mean over all arrangements is +36.5.
